# Adsorption of small molecules: K4TaNbVSbO12, polymorph S14

The nominal charges in K4TaNbVSbO12 are K +1, Ta +5, Nb +5, V +5, Sb +5 and O -2.

## Set-up

The slabs are cut from polymorph S14, in its state S39, as DFT relaxed it. Its indices are those of the surface energies.

The adsorption energy is E = E_both − E_slab − E_molecule, which is negative where the molecule binds. It bears on how the crystal takes to air, and on its use as a sensor or a catalyst.

The face is (001), on its best cut. It is the upper side of the (001) slab, whose other side differs and isn't searched. It is in a slab of 120 atoms whose surface cell is 11.23 by 8.93 Å at 108.3°, with one molecule in it. The sites are searched in PET-MAD, an open machine-learned potential trained on r²SCAN, with the D3 dispersion correction added. In each try the molecule is turned at random, lowered at a random place until it touches, and relaxed together with 30 of the slab's atoms. Those over 4 Å under the top are held. Water is also started split, as OH and H. A molecule counts as split if its own bonds have changed. After each try the molecule is taken away and the face relaxed again. If that lies over 0.05 eV under the clean face, the molecule has also set off a change of the face, and E_slab is the changed face's energy. A try doesn't count if it gains over 6 eV, if it only swaps an H with the slab, or if the molecule or a piece of it ends over 4.5 Å from the slab.

## The search

PET-MAD returned −933.4952 eV for the clean slab, and the following for the molecules alone.

| Molecule | Energy (eV) | Bonds (Å) |
| --- | --- | --- |
| H₂O | −15.3019 | O–H 0.96, O–H 0.96 |
| CO₂ | −24.7570 | C–O 1.16, C–O 1.16 |
| CO | −16.0395 | O–C 1.13 |
| NH₃ | −20.7768 | N–H 1.01, N–H 1.01, N–H 1.01 |

### H₂O

The contacts are the shortest distance from each of the molecule's elements to the slab, and name the molecule's atom first. The height is its mean above the face's outermost atom.

| Started | Ended | Energy (eV) | E_slab (eV) | Adsorption energy (eV) | Its bonds (Å) | Closest contacts (Å) | Height (Å) | Face's largest move (Å) | Counts |
| --- | --- | --- | --- | --- | --- | --- | --- | --- | --- |
| whole | whole | −950.3702 | −933.4952 | −1.573 | O–H 0.97, O–H 1.06 | H–O 1.42, O–V 2.00 | 0.47 | 1.51 | yes |
| whole | whole | −950.3691 | −933.4952 | −1.572 | O–H 0.97, O–H 1.05 | H–O 1.44, O–V 2.00 | 0.50 | 1.51 | yes |
| split | split | −950.2299 | −933.4952 | −1.433 | O–H 0.97 | H–O 0.97, O–V 1.78 | 0.22 | 1.85 | yes |
| split | whole | −950.1533 | −933.4952 | −1.356 | O–H 0.97, O–H 1.01 | H–O 1.58, O–V 2.04 | 0.68 | 0.66 | yes, though still falling |
| whole | whole | −950.1383 | −933.4952 | −1.341 | O–H 0.97, O–H 1.00 | H–O 1.65, O–V 2.05 | 0.67 | 0.51 | yes |
| whole | whole | −950.1382 | −933.4952 | −1.341 | O–H 0.97, O–H 1.00 | H–O 1.65, O–V 2.05 | 0.68 | 0.49 | yes |
| whole | whole | −950.0939 | −933.4952 | −1.297 | O–H 0.97, O–H 1.01 | H–O 1.56, O–V 2.05 | 0.74 | 1.43 | yes |
| split | whole | −950.0937 | −933.4952 | −1.297 | O–H 0.97, O–H 1.01 | H–O 1.56, O–V 2.05 | 0.72 | 1.43 | yes |
| split | whole | −950.0930 | −933.4952 | −1.296 | O–H 0.97, O–H 1.01 | H–O 1.55, O–V 2.05 | 0.68 | 1.42 | yes |
| whole | whole | −950.1398 | −933.5457 | −1.292 | O–H 0.96, O–H 1.00 | H–O 1.65, O–V 2.07 | 0.60 | 1.79 | yes |
| whole | whole | −949.9948 | −933.4952 | −1.198 | O–H 0.96, O–H 1.01 | H–O 1.57, O–V 2.06 | 0.82 | 1.43 | yes |
| split | split | −949.9645 | −933.4952 | −1.167 | O–H 0.98 | H–O 0.99, O–V 1.75 | 0.15 | 0.67 | yes |
| whole | whole | −949.7663 | −933.4952 | −0.969 | O–H 0.96, O–H 0.97 | O–V 2.15, H–O 2.49 | 0.97 | 0.25 | yes |
| whole | whole | −949.7631 | −933.4952 | −0.966 | O–H 0.96, O–H 0.97 | O–V 2.16, H–O 2.24 | 0.87 | 0.31 | yes |
| whole | whole | −949.5727 | −933.4952 | −0.776 | O–H 0.96, O–H 0.97 | H–O 2.10, O–V 2.21 | 1.03 | 0.28 | yes |
| whole | whole | −949.5718 | −933.4952 | −0.775 | O–H 0.96, O–H 0.98 | H–O 2.06, O–V 2.21 | 1.04 | 0.27 | yes |
| split | split | −949.5086 | −933.4952 | −0.711 | O–H 0.97 | H–O 0.96, O–V 1.80 | 0.64 | 1.59 | yes |
| split | split | −949.4845 | −933.4952 | −0.687 | O–H 0.97 | H–O 0.97, O–V 1.77 | 0.52 | 0.69 | yes |
| split | split | −949.4131 | −933.4952 | −0.616 | O–H 0.97 | H–O 1.04, O–V 1.78 | 0.28 | 1.43 | yes |
| split | split | −949.4100 | −933.4952 | −0.613 | O–H 0.96 | H–O 0.97, O–V 1.78 | 0.54 | 1.46 | yes |
| split | split | −949.3954 | −933.4952 | −0.598 | O–H 0.96 | H–O 0.96, O–V 1.79 | 0.63 | 1.32 | yes |
| whole | whole | −949.2102 | −933.4952 | −0.413 | O–H 0.96, O–H 0.97 | H–O 2.16, O–V 2.37 | 1.17 | 0.46 | yes |
| whole | whole | −949.0050 | −933.4952 | −0.208 | O–H 0.96, O–H 0.96 | H–O 2.38, O–O 3.02 | 1.70 | 0.22 | yes |
| whole | whole | −948.9323 | −933.4952 | −0.135 | O–H 0.96, O–H 0.96 | H–O 2.03, O–O 2.95 | 2.74 | 0.10 | yes |
| split | split | −948.5044 | −933.4952 | 0.293 | O–H 0.97 | H–V 1.62, O–V 1.78 | 0.61 | 1.30 | yes |
| split | split | −946.2059 | −933.4952 | 2.591 | none | H–O 0.99, O–O 1.46 | 0.01 | 1.84 | yes |
| split | split | −945.8084 | −933.4952 | 2.989 | H–H 0.76 | O–O 1.44, H–V 2.09 | 0.49 | 1.15 | yes |
| split | split | −945.5915 | −933.4952 | 3.206 | O–H 1.03 | O–O 1.45, H–O 1.54 | 0.51 | 1.45 | yes |

### CO₂

| Started | Ended | Energy (eV) | E_slab (eV) | Adsorption energy (eV) | Its bonds (Å) | Closest contacts (Å) | Height (Å) | Face's largest move (Å) | Counts |
| --- | --- | --- | --- | --- | --- | --- | --- | --- | --- |
| whole | whole | −958.9412 | −933.4952 | −0.689 | C–O 1.15, C–O 1.17 | O–V 2.23, C–O 2.74 | 1.66 | 0.29 | yes |
| whole | whole | −958.9382 | −933.4952 | −0.686 | C–O 1.15, C–O 1.17 | O–V 2.24, C–O 2.81 | 1.67 | 0.28 | yes |
| whole | whole | −958.9225 | −933.4952 | −0.670 | C–O 1.15, C–O 1.17 | O–V 2.23, C–O 2.76 | 1.66 | 1.39 | yes |
| whole | whole | −958.9149 | −933.4952 | −0.663 | C–O 1.15, C–O 1.17 | O–V 2.24, C–O 2.87 | 1.80 | 0.19 | yes |
| whole | whole | −958.8529 | −933.4952 | −0.601 | C–O 1.15, C–O 1.17 | O–V 2.35, C–O 2.98 | 1.72 | 0.15 | yes |
| whole | whole | −958.8520 | −933.4952 | −0.600 | C–O 1.15, C–O 1.17 | O–V 2.36, C–O 2.98 | 1.73 | 0.16 | yes |
| whole | whole | −958.8370 | −933.4952 | −0.585 | C–O 1.15, C–O 1.17 | O–V 2.30, C–O 3.08 | 1.90 | 0.17 | yes |
| whole | whole | −958.7192 | −933.4952 | −0.467 | C–O 1.15, C–O 1.17 | O–V 2.47, C–O 2.84 | 1.88 | 0.64 | yes |
| whole | whole | −958.6962 | −933.4952 | −0.444 | C–O 1.15, C–O 1.17 | O–V 2.62, C–O 2.86 | 1.91 | 0.26 | yes |
| whole | whole | −958.6685 | −933.4952 | −0.416 | C–O 1.16, C–O 1.16 | C–O 2.99, O–O 3.07 | 1.92 | 0.12 | yes |
| whole | whole | −958.6678 | −933.4952 | −0.416 | C–O 1.15, C–O 1.17 | O–V 2.54, C–O 2.90 | 2.00 | 0.47 | yes |
| whole | whole | −958.6669 | −933.4952 | −0.415 | C–O 1.16, C–O 1.16 | O–O 2.99, C–O 3.19 | 1.79 | 0.10 | yes |
| whole | whole | −958.6337 | −933.4952 | −0.382 | C–O 1.16, C–O 1.16 | C–O 2.77, O–O 3.02 | 2.22 | 0.22 | yes |
| whole | whole | −958.5455 | −933.4952 | −0.293 | C–O 1.16, C–O 1.16 | C–O 2.75, O–O 2.99 | 2.68 | 0.09 | yes |

### CO

| Started | Ended | Energy (eV) | E_slab (eV) | Adsorption energy (eV) | Its bonds (Å) | Closest contacts (Å) | Height (Å) | Face's largest move (Å) | Counts |
| --- | --- | --- | --- | --- | --- | --- | --- | --- | --- |
| whole | whole | −950.3929 | −933.4952 | −0.858 | O–C 1.12 | C–V 2.13, O–V 3.26 | 1.51 | 0.25 | yes |
| whole | whole | −950.3910 | −933.4952 | −0.856 | O–C 1.12 | C–V 2.12, O–V 3.25 | 1.54 | 0.36 | yes |
| whole | whole | −950.3909 | −933.4952 | −0.856 | O–C 1.12 | C–V 2.12, O–V 3.25 | 1.52 | 0.34 | yes |
| whole | whole | −950.3908 | −933.4952 | −0.856 | O–C 1.12 | C–V 2.12, O–V 3.25 | 1.53 | 0.39 | yes |
| whole | whole | −950.0736 | −933.4952 | −0.539 | O–C 1.13 | C–V 2.15, O–V 3.27 | 1.54 | 1.63 | yes |
| whole | whole | −949.7884 | −933.4952 | −0.254 | O–C 1.13 | O–V 2.29, C–O 3.02 | 1.51 | 0.15 | yes |
| whole | whole | −949.7806 | −933.4952 | −0.246 | O–C 1.13 | O–V 2.27, C–V 3.37 | 1.63 | 0.15 | yes |
| whole | whole | −949.7070 | −933.4952 | −0.172 | O–C 1.13 | C–O 3.24, O–O 3.30 | 2.18 | 0.04 | yes |
| whole | whole | −949.6727 | −933.4952 | −0.138 | O–C 1.13 | C–O 3.30, O–O 3.30 | 2.36 | 0.07 | yes |
| whole | whole | −949.6714 | −933.4952 | −0.137 | O–C 1.13 | C–O 3.11, O–O 3.13 | 2.31 | 0.02 | yes |
| whole | whole | −949.6501 | −933.4952 | −0.115 | O–C 1.13 | C–O 3.34, O–O 3.35 | 2.10 | 0.03 | yes |
| whole | whole | −949.6498 | −933.4952 | −0.115 | O–C 1.13 | O–O 3.15, C–O 3.34 | 2.13 | 0.48 | yes |
| whole | whole | −949.6325 | −933.4952 | −0.098 | O–C 1.13 | C–O 3.29, O–O 3.53 | 2.44 | 0.06 | yes |
| whole | whole | −949.5998 | −933.4952 | −0.065 | O–C 1.13 | C–O 3.08, O–O 3.23 | 3.02 | 0.06 | yes |

### NH₃

| Started | Ended | Energy (eV) | E_slab (eV) | Adsorption energy (eV) | Its bonds (Å) | Closest contacts (Å) | Height (Å) | Face's largest move (Å) | Counts |
| --- | --- | --- | --- | --- | --- | --- | --- | --- | --- |
| whole | whole | −955.8529 | −933.4952 | −1.581 | N–H 1.01, N–H 1.01, N–H 1.03 | H–O 1.97, N–V 2.12 | 1.08 | 0.36 | yes |
| whole | whole | −955.8527 | −933.4952 | −1.581 | N–H 1.01, N–H 1.01, N–H 1.03 | H–O 1.97, N–V 2.12 | 1.07 | 0.31 | yes |
| whole | whole | −955.8526 | −933.4952 | −1.581 | N–H 1.01, N–H 1.01, N–H 1.03 | H–O 1.98, N–V 2.12 | 1.05 | 0.31 | yes |
| whole | whole | −955.8520 | −933.4952 | −1.580 | N–H 1.01, N–H 1.01, N–H 1.02 | H–O 2.00, N–V 2.12 | 1.10 | 0.30 | yes |
| whole | whole | −955.8510 | −933.4952 | −1.579 | N–H 1.01, N–H 1.01, N–H 1.02 | H–O 1.98, N–V 2.12 | 1.07 | 0.27 | yes |
| whole | whole | −955.8505 | −933.4952 | −1.579 | N–H 1.01, N–H 1.01, N–H 1.03 | H–O 1.95, N–V 2.12 | 1.08 | 0.39 | yes |
| whole | whole | −955.7387 | −933.4952 | −1.467 | N–H 1.01, N–H 1.01, N–H 1.01 | N–V 2.15, H–O 2.34 | 1.16 | 1.40 | yes |
| whole | whole | −955.7376 | −933.4952 | −1.466 | N–H 1.01, N–H 1.01, N–H 1.01 | N–V 2.15, H–O 2.44 | 1.18 | 1.40 | yes |
| whole | whole | −955.7331 | −933.4952 | −1.461 | N–H 1.01, N–H 1.01, N–H 1.02 | N–V 2.15, H–O 2.28 | 1.17 | 1.40 | yes |
| whole | whole | −955.6293 | −933.4952 | −1.357 | N–H 1.01, N–H 1.01, N–H 1.03 | H–O 1.85, N–V 2.13 | 0.61 | 2.29 | yes |
| whole | whole | −955.3952 | −933.4952 | −1.123 | N–H 1.01, N–H 1.02, N–H 1.02 | N–V 2.19, H–O 2.44 | 1.27 | 0.40 | yes |
| whole | whole | −955.3946 | −933.4952 | −1.123 | N–H 1.01, N–H 1.02, N–H 1.02 | N–V 2.19, H–O 2.36 | 1.24 | 0.37 | yes |
| whole | whole | −955.1066 | −933.4952 | −0.835 | N–H 1.01, N–H 1.01, N–H 1.02 | N–V 2.23, H–O 2.57 | 1.40 | 1.48 | yes |
| whole | whole | −954.3607 | −933.4952 | −0.089 | N–H 1.01, N–H 1.01, N–H 1.02 | H–O 2.25, N–O 3.19 | 2.97 | 0.07 | yes |

For the most strongly bound try, NH₃, E = −955.8529 − (−933.4952) − (−20.7768) = −1.581 eV. The whole search took 26 minutes on a machine with 60 CPU cores.

## Result

| Molecule | PET-MAD (eV) | Closest contacts (Å) |
| --- | --- | --- |
| NH₃ | −1.58 | H–O 1.97, N–V 2.12 |
| H₂O | −1.57 | H–O 1.42, O–V 2.00 |
| H₂O, split | −1.43 | H–O 0.97, O–V 1.78 |
| CO | −0.86 | C–V 2.13, O–V 3.26 |
| CO₂ | −0.69 | O–V 2.23, C–O 2.74 |

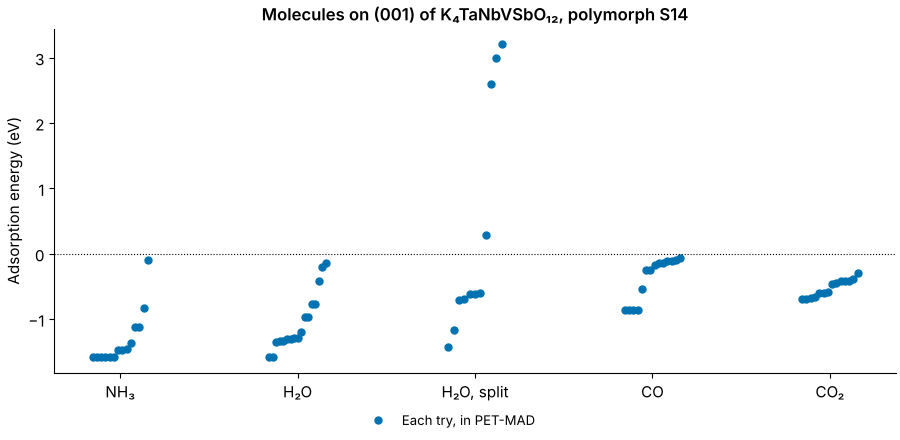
The adsorption energy at the end of each try that counts. Below zero the molecule is bound.

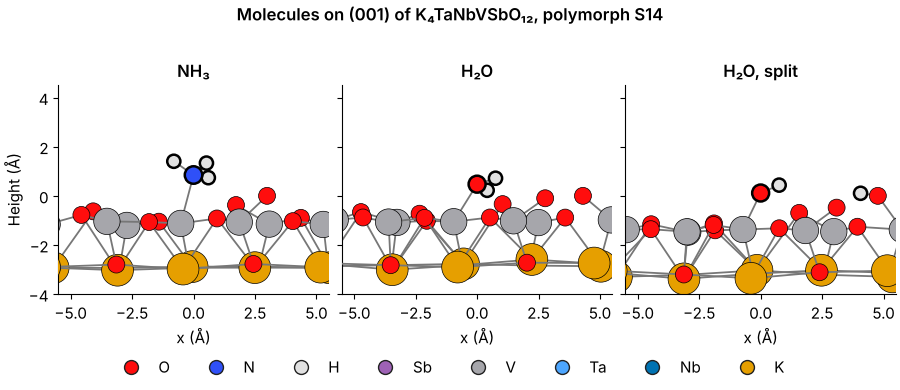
The geometries of the most strongly bound molecules in PET-MAD, seen along y, with a slice of the slab 7.2 Å deep. The molecule's atoms have heavy outlines and are drawn in front, and heights are from the face's outermost atom, which can lie outside the slice.

## Limits

These are static energies at 0 K for one molecule in each cell, with no zero-point energy or entropy. No barrier to splitting was calculated, and a search from random starts can miss the lowest site. Molecules with a spin, such as O₂, were left out, as PET-MAD has none. CO₂ was only started straight, and its lowest try stayed nearly so. Bent and bonded to the face, it might bind far more strongly. Under H₂O an atom of the face moves 1.5 Å. Under H₂O, split, an atom of the face moves 1.9 Å. Spin–orbit coupling is left out, though it is strong in Ta. No try has a value in DFT, so these have no error bar.

## Warnings and later runs

These are from the report's output for this calculation, and apply here too.

PET-MAD usually overbinds CO₂. On other faces, DFT bound it more weakly in 95% of 257 checks, by a median of 0.15 eV, or 28%.
